# The electronic structure of Ga2Ir3Pb3O12, state by state (part 1 of 2)

The nominal charges in Ga2Ir3Pb3O12 are Ga +3, Ir +4, Pb +2 and O -2. A search with a learned interatomic potential found its low states, of which a few were chosen to stand for the rest. The states were relaxed in DFT (VASP 6.6.1, r²SCAN+rVV10, PAW, a cutoff of 600 eV, no spin-orbit coupling and no U), keeping their symmetry. They were picked by the potential's energies, as the lowest states of the close polymorphs and of some unlike ones, with samples of the orderings, so some low states are left out. The relaxations used a coarser k-mesh than the final energies and bands. Spins started parallel, so other magnetic orders weren't tried here. A structure is given by its space group, its conventional cell in Å and degrees, and one atom of each site, with its Wyckoff position and fractional coordinates. Wave vectors and meshes refer to the primitive cell that was calculated, which isn't always the one printed. An atom's neighbours are those within 1.2 times the distance of its nearest, with each distance scaled by the two atoms' covalent radii, and any within the sum of those radii.

F1-1, one ordering of polymorph F1, has 20 atoms in the cell that was calculated.
Its relaxation, from the learned potential's structure, with the volume in Å³/atom, the pressure in GPa, the largest force in eV/Å and the energy in meV/atom above the last step's:
12.044 +2.25 0.245 +2.17
12.198 +0.04 0.056 +0.03
12.204 -0.01 0.009 0.00
Relaxed:
P1; a 5.624, b 7.240, c 7.267, α 118.9, β 93.7, γ 104.9
Ga 0.028 0.525 0.717
Ga 0.987 0.012 0.207
Ir 0.500 0.981 0.497
Ir 0.494 0.474 0.489
Ir 0.479 0.980 0.993
Pb 0.980 0.488 0.229
Pb 0.943 0.007 0.676
Pb 0.513 0.493 0.976
O 0.861 0.634 0.566
O 0.126 0.916 0.378
O 0.113 0.325 0.429
O 0.627 0.922 0.217
O 0.099 0.395 0.878
O 0.110 0.830 0.972
O 0.421 0.660 0.774
O 0.400 0.651 0.368
O 0.845 0.091 0.007
O 0.362 0.047 0.766
O 0.629 0.318 0.617
O 0.510 0.286 0.194
Ga has 5 or 6 O at 1.89–2.20 Å; Ir has 5 or 6 O at 1.93–2.08 Å; Pb has 4 to 7 O at 2.21–2.61 Å (uncounted ones from 2.65); Ir–Pb contacts of 2.65 Å.
By those neighbours, the Ga polyhedra share corners with one another and form chains; the Ir polyhedra share corners with one another and form sheets; the Pb polyhedra share corners and edges with one another and form chains. All the bonds between cations and anions together form a three-dimensional network.

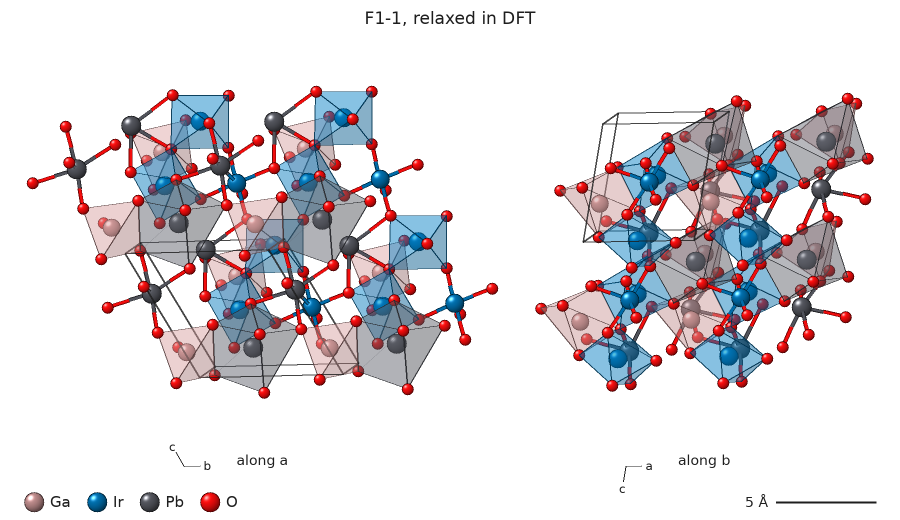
F1-1, relaxed in DFT, seen along a (left) and along b (right), with its conventional cell outlined. Polyhedra are drawn round Ga, Ir and Pb where four to nine neighbours enclose it.

Volume 12.20 Å³/atom. Energy 0.0 meV/atom above DFT's lowest, where the learned potential had 0.0 above its own lowest of these.
On the final k-mesh, 6×6×6, the largest force is 0.029 eV/Å.
It is a metal, with 0.221 states per eV and atom at the Fermi level (0.106 up and 0.115 down), whose weight in the atoms' spheres is 55% Ir d, 35% O p and 4% Pb s.
The net moment's size is 0.35 μB for the 20 atoms, with Ir -0.10 to -0.05 in the atoms' spheres.
The relaxation and the bands in r²SCAN+rVV10 took 8752 s on 16 CPU cores (AMD EPYC).
The bands nearest the Fermi level, in eV from it, for the up spin:
Γ: -1.98 -1.55 -1.41 -1.32 -1.22 -0.94 -0.65 -0.51 0.09 0.92 1.27 2.42 2.75 3.12 3.50 3.76
X: -1.86 -1.39 -1.29 -1.26 -0.96 -0.69 -0.63 -0.42 0.07 0.30 1.47 2.40 2.83 3.02 3.12 3.61
Y: -1.98 -1.50 -1.39 -1.16 -1.09 -0.98 -0.85 -0.49 0.24 0.54 1.42 2.26 2.73 2.77 3.29 3.56
Z: -1.89 -1.32 -1.26 -1.07 -1.00 -0.83 -0.60 -0.27 -0.08 0.24 1.48 2.55 2.97 3.07 3.49 3.58
R: -1.86 -1.44 -1.30 -1.14 -0.94 -0.78 -0.59 -0.28 -0.07 0.45 1.49 1.87 3.08 3.15 3.35 3.76
T: -1.89 -1.52 -1.23 -1.15 -1.05 -0.90 -0.54 -0.34 0.03 0.43 1.50 2.15 2.82 3.15 3.29 3.54
U: -1.96 -1.32 -1.22 -1.12 -1.04 -0.73 -0.56 -0.20 -0.05 0.37 1.42 2.38 3.05 3.11 3.46 3.69
V: -1.83 -1.44 -1.27 -1.17 -1.09 -1.01 -0.55 -0.36 0.00 0.40 1.50 2.29 2.61 2.97 3.19 3.58
0.1 of the way from Γ to X: -1.97 -1.55 -1.41 -1.32 -1.21 -0.94 -0.65 -0.51 0.09 0.91 1.27 2.42 2.75 3.12 3.49 3.77
0.2 of the way from Γ to X: -1.95 -1.54 -1.40 -1.31 -1.17 -0.94 -0.64 -0.52 0.09 0.88 1.28 2.43 2.73 3.10 3.47 3.79
0.3 of the way from Γ to X: -1.94 -1.53 -1.36 -1.30 -1.12 -0.94 -0.63 -0.52 0.07 0.83 1.29 2.44 2.70 3.08 3.45 3.83
0.4 of the way from Γ to X: -1.94 -1.51 -1.33 -1.27 -1.09 -0.94 -0.63 -0.50 0.06 0.77 1.31 2.48 2.66 3.04 3.43 3.85
0.5 of the way from Γ to X: -1.94 -1.48 -1.33 -1.22 -1.06 -0.92 -0.63 -0.48 0.05 0.68 1.34 2.52 2.62 3.00 3.42 3.86
0.6 of the way from Γ to X: -1.93 -1.44 -1.33 -1.20 -1.03 -0.88 -0.64 -0.45 0.04 0.59 1.37 2.53 2.61 2.95 3.39 3.85
0.7 of the way from Γ to X: -1.91 -1.41 -1.33 -1.21 -1.00 -0.81 -0.65 -0.43 0.04 0.49 1.41 2.49 2.69 2.91 3.36 3.77
0.8 of the way from Γ to X: -1.89 -1.40 -1.31 -1.23 -0.98 -0.75 -0.65 -0.42 0.05 0.40 1.44 2.44 2.78 2.88 3.30 3.68
0.9 of the way from Γ to X: -1.86 -1.39 -1.30 -1.25 -0.97 -0.70 -0.64 -0.42 0.07 0.33 1.46 2.41 2.83 2.94 3.21 3.63
0.1 of the way from Y to Γ: -1.98 -1.50 -1.38 -1.15 -1.09 -0.99 -0.84 -0.49 0.23 0.56 1.41 2.29 2.73 2.79 3.21 3.67
0.2 of the way from Y to Γ: -1.99 -1.50 -1.37 -1.15 -1.10 -1.00 -0.82 -0.51 0.21 0.60 1.38 2.34 2.72 2.83 3.09 3.79
0.3 of the way from Y to Γ: -2.01 -1.52 -1.35 -1.16 -1.09 -1.02 -0.80 -0.53 0.19 0.66 1.34 2.41 2.70 2.91 3.02 3.79
0.4 of the way from Y to Γ: -2.02 -1.54 -1.33 -1.17 -1.09 -1.03 -0.78 -0.54 0.17 0.71 1.32 2.45 2.69 2.96 3.02 3.78
0.5 of the way from Y to Γ: -2.02 -1.55 -1.33 -1.19 -1.11 -1.02 -0.76 -0.54 0.16 0.76 1.30 2.46 2.72 2.98 3.08 3.78
0.6 of the way from Y to Γ: -2.02 -1.56 -1.34 -1.21 -1.15 -1.00 -0.73 -0.54 0.14 0.81 1.29 2.45 2.74 3.04 3.13 3.80
0.7 of the way from Y to Γ: -2.01 -1.56 -1.36 -1.25 -1.18 -0.98 -0.70 -0.53 0.12 0.85 1.28 2.44 2.75 3.11 3.19 3.81
0.8 of the way from Y to Γ: -1.99 -1.56 -1.38 -1.29 -1.20 -0.96 -0.67 -0.52 0.11 0.89 1.27 2.43 2.75 3.13 3.30 3.81
0.9 of the way from Y to Γ: -1.98 -1.55 -1.40 -1.31 -1.22 -0.95 -0.65 -0.51 0.10 0.91 1.27 2.42 2.75 3.12 3.43 3.79
0.1 of the way from Γ to Z: -1.98 -1.54 -1.41 -1.31 -1.22 -0.93 -0.65 -0.51 0.09 0.91 1.27 2.42 2.76 3.12 3.49 3.76
0.2 of the way from Γ to Z: -1.99 -1.50 -1.41 -1.30 -1.22 -0.91 -0.65 -0.51 0.09 0.87 1.28 2.43 2.77 3.11 3.48 3.75
0.3 of the way from Γ to Z: -2.00 -1.44 -1.40 -1.27 -1.21 -0.88 -0.65 -0.50 0.09 0.82 1.29 2.44 2.78 3.09 3.47 3.73
0.4 of the way from Γ to Z: -2.00 -1.41 -1.35 -1.24 -1.20 -0.87 -0.66 -0.48 0.09 0.74 1.32 2.46 2.80 3.08 3.46 3.71
0.5 of the way from Γ to Z: -1.99 -1.38 -1.29 -1.21 -1.16 -0.86 -0.66 -0.47 0.10 0.65 1.35 2.48 2.83 3.07 3.45 3.70
0.6 of the way from Γ to Z: -1.97 -1.36 -1.26 -1.16 -1.11 -0.86 -0.66 -0.45 0.10 0.54 1.38 2.50 2.86 3.07 3.44 3.70
0.7 of the way from Γ to Z: -1.93 -1.34 -1.25 -1.11 -1.07 -0.86 -0.65 -0.43 0.08 0.43 1.42 2.52 2.90 3.07 3.44 3.70
0.8 of the way from Γ to Z: -1.91 -1.33 -1.25 -1.07 -1.05 -0.84 -0.62 -0.39 0.04 0.32 1.45 2.54 2.93 3.07 3.44 3.68
0.9 of the way from Γ to Z: -1.89 -1.32 -1.25 -1.07 -1.02 -0.83 -0.61 -0.32 -0.03 0.26 1.47 2.54 2.96 3.07 3.46 3.62
0.1 of the way from R to Γ: -1.86 -1.45 -1.31 -1.11 -0.96 -0.78 -0.60 -0.33 -0.02 0.46 1.45 1.93 3.05 3.15 3.33 3.81
0.2 of the way from R to Γ: -1.88 -1.47 -1.33 -1.05 -1.01 -0.78 -0.62 -0.41 0.05 0.49 1.36 2.06 2.99 3.16 3.28 3.88
0.3 of the way from R to Γ: -1.91 -1.50 -1.34 -1.07 -1.00 -0.77 -0.65 -0.48 0.10 0.55 1.28 2.19 2.94 3.15 3.23 3.90
0.4 of the way from R to Γ: -1.94 -1.51 -1.36 -1.14 -0.97 -0.78 -0.67 -0.52 0.13 0.61 1.24 2.29 2.92 3.08 3.23 3.88
0.5 of the way from R to Γ: -1.95 -1.52 -1.37 -1.20 -0.97 -0.81 -0.67 -0.54 0.14 0.68 1.22 2.35 2.93 3.04 3.24 3.85
0.6 of the way from R to Γ: -1.95 -1.53 -1.38 -1.26 -0.99 -0.85 -0.67 -0.53 0.13 0.74 1.23 2.38 2.88 3.06 3.27 3.81
0.7 of the way from R to Γ: -1.95 -1.54 -1.39 -1.31 -1.04 -0.89 -0.67 -0.52 0.12 0.81 1.24 2.40 2.83 3.10 3.33 3.78
0.8 of the way from R to Γ: -1.96 -1.55 -1.40 -1.34 -1.12 -0.91 -0.66 -0.51 0.11 0.87 1.25 2.41 2.79 3.11 3.40 3.76
0.9 of the way from R to Γ: -1.97 -1.55 -1.40 -1.33 -1.19 -0.93 -0.65 -0.51 0.10 0.91 1.26 2.42 2.76 3.12 3.47 3.76
0.1 of the way from Γ to T: -1.97 -1.54 -1.42 -1.30 -1.21 -0.94 -0.65 -0.51 0.10 0.91 1.27 2.40 2.75 3.12 3.45 3.79
0.2 of the way from Γ to T: -1.96 -1.52 -1.42 -1.26 -1.19 -0.92 -0.67 -0.52 0.11 0.87 1.29 2.35 2.75 3.11 3.37 3.83
0.3 of the way from Γ to T: -1.94 -1.49 -1.40 -1.24 -1.15 -0.92 -0.67 -0.54 0.13 0.81 1.30 2.30 2.76 3.10 3.29 3.84
0.4 of the way from Γ to T: -1.91 -1.45 -1.35 -1.24 -1.10 -0.93 -0.67 -0.56 0.15 0.73 1.32 2.25 2.78 3.09 3.22 3.85
0.5 of the way from Γ to T: -1.90 -1.40 -1.30 -1.24 -1.05 -0.97 -0.65 -0.58 0.17 0.65 1.35 2.21 2.81 3.08 3.19 3.84
0.6 of the way from Γ to T: -1.89 -1.37 -1.28 -1.21 -1.04 -0.97 -0.63 -0.56 0.18 0.57 1.37 2.18 2.85 3.05 3.21 3.78
0.7 of the way from Γ to T: -1.89 -1.39 -1.25 -1.18 -1.07 -0.94 -0.60 -0.51 0.16 0.51 1.41 2.16 2.87 3.04 3.26 3.66
0.8 of the way from Γ to T: -1.89 -1.45 -1.23 -1.16 -1.07 -0.91 -0.57 -0.44 0.11 0.46 1.45 2.15 2.85 3.07 3.33 3.54
0.9 of the way from Γ to T: -1.89 -1.50 -1.23 -1.15 -1.06 -0.91 -0.55 -0.37 0.06 0.44 1.49 2.15 2.83 3.11 3.32 3.51
0.1 of the way from U to Γ: -1.96 -1.32 -1.23 -1.13 -1.04 -0.73 -0.56 -0.26 0.01 0.38 1.41 2.39 3.04 3.10 3.44 3.71
0.2 of the way from U to Γ: -1.98 -1.34 -1.25 -1.15 -1.02 -0.75 -0.56 -0.34 0.09 0.41 1.40 2.41 2.98 3.09 3.40 3.72
0.3 of the way from U to Γ: -2.00 -1.37 -1.28 -1.19 -1.00 -0.77 -0.56 -0.41 0.14 0.48 1.38 2.43 2.90 3.10 3.35 3.73
0.4 of the way from U to Γ: -2.03 -1.41 -1.32 -1.24 -0.99 -0.78 -0.57 -0.45 0.15 0.57 1.35 2.45 2.83 3.11 3.30 3.74
0.5 of the way from U to Γ: -2.06 -1.44 -1.35 -1.29 -1.01 -0.80 -0.59 -0.47 0.15 0.66 1.32 2.45 2.80 3.12 3.28 3.76
0.6 of the way from U to Γ: -2.05 -1.48 -1.39 -1.33 -1.04 -0.82 -0.61 -0.48 0.13 0.75 1.30 2.45 2.78 3.11 3.30 3.78
0.7 of the way from U to Γ: -2.01 -1.52 -1.41 -1.35 -1.08 -0.86 -0.62 -0.49 0.11 0.82 1.28 2.44 2.77 3.11 3.35 3.80
0.8 of the way from U to Γ: -1.99 -1.55 -1.41 -1.35 -1.14 -0.90 -0.64 -0.50 0.10 0.88 1.27 2.42 2.76 3.12 3.41 3.80
0.9 of the way from U to Γ: -1.98 -1.55 -1.41 -1.33 -1.20 -0.93 -0.65 -0.51 0.10 0.91 1.27 2.42 2.76 3.12 3.47 3.78
0.1 of the way from Γ to V: -1.97 -1.54 -1.39 -1.32 -1.20 -0.95 -0.65 -0.52 0.09 0.90 1.26 2.44 2.75 3.12 3.46 3.75
0.2 of the way from Γ to V: -1.97 -1.51 -1.36 -1.30 -1.15 -0.96 -0.66 -0.53 0.08 0.86 1.26 2.49 2.76 3.11 3.37 3.73
0.3 of the way from Γ to V: -1.97 -1.48 -1.32 -1.26 -1.09 -0.99 -0.67 -0.54 0.07 0.80 1.26 2.52 2.77 3.07 3.26 3.73
0.4 of the way from Γ to V: -1.95 -1.44 -1.29 -1.19 -1.07 -1.00 -0.67 -0.55 0.05 0.74 1.29 2.50 2.77 3.00 3.21 3.72
0.5 of the way from Γ to V: -1.92 -1.42 -1.27 -1.15 -1.09 -0.97 -0.66 -0.55 0.04 0.66 1.36 2.44 2.67 2.96 3.21 3.71
0.6 of the way from Γ to V: -1.88 -1.40 -1.28 -1.15 -1.08 -0.96 -0.65 -0.53 0.04 0.58 1.44 2.40 2.55 2.92 3.26 3.67
0.7 of the way from Γ to V: -1.85 -1.39 -1.29 -1.17 -1.06 -0.97 -0.63 -0.48 0.04 0.51 1.50 2.41 2.47 2.85 3.32 3.59
0.8 of the way from Γ to V: -1.83 -1.41 -1.28 -1.18 -1.03 -1.01 -0.60 -0.42 0.02 0.45 1.51 2.36 2.56 2.80 3.37 3.50
0.9 of the way from Γ to V: -1.83 -1.43 -1.27 -1.18 -1.06 -1.01 -0.57 -0.38 0.01 0.41 1.50 2.31 2.62 2.86 3.28 3.53
The bands nearest the Fermi level, in eV from it, for the down spin:
Γ: -1.63 -1.48 -1.41 -1.26 -1.01 -0.68 -0.57 -0.05 0.83 1.24 2.39 2.72 3.08 3.47 3.74 3.95
X: -1.50 -1.37 -1.29 -0.99 -0.79 -0.71 -0.48 -0.04 0.23 1.45 2.37 2.80 3.00 3.09 3.60 3.91
Y: -1.53 -1.44 -1.26 -1.17 -1.04 -0.89 -0.54 0.12 0.45 1.40 2.23 2.70 2.73 3.27 3.55 3.82
Z: -1.42 -1.28 -1.16 -1.06 -0.88 -0.63 -0.39 -0.18 0.14 1.46 2.53 2.94 3.04 3.46 3.56 3.87
R: -1.48 -1.35 -1.23 -1.00 -0.84 -0.65 -0.38 -0.18 0.38 1.47 1.84 3.06 3.12 3.32 3.74 3.85
T: -1.55 -1.28 -1.24 -1.09 -0.94 -0.61 -0.43 -0.11 0.36 1.48 2.13 2.80 3.13 3.25 3.52 3.70
U: -1.34 -1.26 -1.20 -1.16 -0.78 -0.61 -0.29 -0.17 0.29 1.40 2.37 3.01 3.09 3.43 3.67 3.84
V: -1.47 -1.36 -1.20 -1.16 -1.10 -0.61 -0.44 -0.10 0.31 1.48 2.26 2.59 2.96 3.15 3.55 3.57
0.1 of the way from Γ to X: -1.62 -1.48 -1.40 -1.25 -1.01 -0.68 -0.57 -0.06 0.82 1.25 2.40 2.71 3.08 3.47 3.75 3.94
0.2 of the way from Γ to X: -1.62 -1.47 -1.40 -1.22 -1.01 -0.67 -0.57 -0.06 0.80 1.25 2.40 2.69 3.07 3.45 3.78 3.92
0.3 of the way from Γ to X: -1.61 -1.44 -1.38 -1.19 -1.01 -0.67 -0.56 -0.07 0.75 1.27 2.42 2.66 3.04 3.43 3.81 3.90
0.4 of the way from Γ to X: -1.58 -1.42 -1.33 -1.16 -1.00 -0.67 -0.54 -0.08 0.68 1.29 2.45 2.62 3.01 3.41 3.83 3.89
0.5 of the way from Γ to X: -1.55 -1.42 -1.28 -1.13 -0.99 -0.68 -0.52 -0.09 0.60 1.32 2.49 2.58 2.96 3.39 3.83 3.89
0.6 of the way from Γ to X: -1.52 -1.41 -1.26 -1.08 -0.97 -0.69 -0.49 -0.09 0.51 1.35 2.50 2.59 2.92 3.37 3.83 3.87
0.7 of the way from Γ to X: -1.51 -1.39 -1.27 -1.04 -0.92 -0.69 -0.48 -0.08 0.42 1.39 2.46 2.67 2.88 3.33 3.75 3.87
0.8 of the way from Γ to X: -1.50 -1.38 -1.28 -1.01 -0.86 -0.70 -0.47 -0.07 0.33 1.42 2.41 2.76 2.85 3.27 3.67 3.89
0.9 of the way from Γ to X: -1.50 -1.38 -1.29 -0.99 -0.81 -0.71 -0.47 -0.05 0.26 1.44 2.38 2.80 2.92 3.18 3.61 3.90
0.1 of the way from Y to Γ: -1.54 -1.43 -1.26 -1.17 -1.05 -0.88 -0.54 0.11 0.47 1.39 2.25 2.69 2.75 3.18 3.65 3.82
0.2 of the way from Y to Γ: -1.55 -1.41 -1.26 -1.16 -1.07 -0.86 -0.56 0.09 0.52 1.35 2.31 2.68 2.80 3.06 3.77 3.88
0.3 of the way from Y to Γ: -1.57 -1.39 -1.26 -1.15 -1.09 -0.84 -0.58 0.07 0.57 1.32 2.38 2.67 2.87 2.99 3.77 4.06
0.4 of the way from Y to Γ: -1.60 -1.38 -1.26 -1.15 -1.11 -0.82 -0.59 0.05 0.63 1.29 2.42 2.67 2.92 2.99 3.76 4.19
0.5 of the way from Y to Γ: -1.62 -1.39 -1.27 -1.16 -1.10 -0.80 -0.59 0.03 0.69 1.27 2.43 2.69 2.95 3.04 3.76 4.18
0.6 of the way from Y to Γ: -1.63 -1.41 -1.30 -1.18 -1.08 -0.77 -0.59 0.00 0.73 1.26 2.42 2.71 3.01 3.09 3.78 4.13
0.7 of the way from Y to Γ: -1.63 -1.43 -1.34 -1.21 -1.05 -0.74 -0.58 -0.02 0.78 1.25 2.41 2.71 3.08 3.16 3.79 4.08
0.8 of the way from Y to Γ: -1.63 -1.46 -1.37 -1.24 -1.03 -0.71 -0.57 -0.04 0.81 1.25 2.40 2.71 3.09 3.29 3.79 4.01
0.9 of the way from Y to Γ: -1.63 -1.47 -1.40 -1.26 -1.01 -0.69 -0.57 -0.05 0.83 1.25 2.39 2.71 3.09 3.41 3.77 3.96
0.1 of the way from Γ to Z: -1.61 -1.49 -1.39 -1.26 -1.00 -0.68 -0.57 -0.06 0.82 1.25 2.40 2.72 3.08 3.47 3.74 3.95
0.2 of the way from Γ to Z: -1.58 -1.49 -1.37 -1.26 -0.97 -0.68 -0.56 -0.06 0.79 1.26 2.41 2.73 3.07 3.46 3.73 3.96
0.3 of the way from Γ to Z: -1.53 -1.47 -1.34 -1.25 -0.95 -0.69 -0.55 -0.06 0.74 1.27 2.42 2.75 3.06 3.45 3.71 3.99
0.4 of the way from Γ to Z: -1.50 -1.42 -1.30 -1.25 -0.93 -0.70 -0.54 -0.06 0.66 1.30 2.44 2.77 3.05 3.44 3.70 4.01
0.5 of the way from Γ to Z: -1.47 -1.35 -1.26 -1.23 -0.93 -0.71 -0.53 -0.06 0.57 1.33 2.46 2.80 3.04 3.42 3.69 4.01
0.6 of the way from Γ to Z: -1.45 -1.30 -1.24 -1.18 -0.92 -0.70 -0.52 -0.06 0.46 1.36 2.48 2.84 3.03 3.41 3.68 3.99
0.7 of the way from Γ to Z: -1.43 -1.28 -1.20 -1.13 -0.92 -0.69 -0.51 -0.07 0.35 1.40 2.50 2.88 3.03 3.41 3.68 3.94
0.8 of the way from Γ to Z: -1.42 -1.28 -1.18 -1.09 -0.90 -0.66 -0.48 -0.10 0.24 1.43 2.52 2.91 3.04 3.41 3.66 3.89
0.9 of the way from Γ to Z: -1.42 -1.28 -1.16 -1.07 -0.88 -0.64 -0.43 -0.15 0.17 1.45 2.53 2.94 3.04 3.44 3.60 3.88
0.1 of the way from R to Γ: -1.49 -1.37 -1.19 -1.02 -0.84 -0.66 -0.43 -0.14 0.39 1.42 1.91 3.03 3.12 3.31 3.79 3.86
0.2 of the way from R to Γ: -1.51 -1.39 -1.13 -1.06 -0.84 -0.68 -0.50 -0.08 0.42 1.33 2.04 2.96 3.13 3.26 3.86 3.92
0.3 of the way from R to Γ: -1.53 -1.41 -1.15 -1.06 -0.84 -0.70 -0.55 -0.03 0.47 1.26 2.17 2.91 3.12 3.21 3.87 4.03
0.4 of the way from R to Γ: -1.55 -1.42 -1.21 -1.03 -0.86 -0.72 -0.58 -0.01 0.53 1.21 2.27 2.90 3.06 3.20 3.86 4.07
0.5 of the way from R to Γ: -1.56 -1.44 -1.27 -1.02 -0.89 -0.73 -0.59 -0.01 0.60 1.19 2.33 2.90 3.01 3.21 3.83 4.09
0.6 of the way from R to Γ: -1.59 -1.46 -1.33 -1.04 -0.93 -0.73 -0.58 -0.02 0.67 1.20 2.36 2.85 3.03 3.24 3.78 4.09
0.7 of the way from R to Γ: -1.61 -1.47 -1.38 -1.09 -0.96 -0.72 -0.57 -0.03 0.73 1.21 2.38 2.79 3.06 3.31 3.75 4.06
0.8 of the way from R to Γ: -1.62 -1.48 -1.40 -1.16 -0.98 -0.70 -0.57 -0.04 0.79 1.23 2.39 2.75 3.08 3.38 3.74 4.01
0.9 of the way from R to Γ: -1.63 -1.48 -1.41 -1.23 -1.00 -0.69 -0.57 -0.05 0.82 1.24 2.39 2.72 3.08 3.45 3.74 3.97
0.1 of the way from Γ to T: -1.62 -1.50 -1.38 -1.25 -1.00 -0.69 -0.57 -0.05 0.82 1.25 2.37 2.72 3.08 3.43 3.77 3.96
0.2 of the way from Γ to T: -1.60 -1.50 -1.33 -1.23 -0.99 -0.71 -0.58 -0.04 0.79 1.26 2.33 2.72 3.08 3.35 3.81 4.01
0.3 of the way from Γ to T: -1.57 -1.48 -1.30 -1.18 -0.99 -0.72 -0.60 -0.02 0.73 1.28 2.27 2.73 3.06 3.27 3.82 4.06
0.4 of the way from Γ to T: -1.52 -1.43 -1.29 -1.13 -1.01 -0.72 -0.63 0.00 0.66 1.30 2.22 2.75 3.06 3.20 3.82 4.08
0.5 of the way from Γ to T: -1.46 -1.38 -1.28 -1.09 -1.04 -0.71 -0.65 0.02 0.58 1.32 2.18 2.78 3.05 3.17 3.82 4.05
0.6 of the way from Γ to T: -1.42 -1.35 -1.26 -1.11 -1.01 -0.69 -0.64 0.03 0.50 1.35 2.16 2.82 3.03 3.18 3.75 4.03
0.7 of the way from Γ to T: -1.43 -1.31 -1.24 -1.15 -0.97 -0.67 -0.60 0.01 0.44 1.39 2.14 2.84 3.02 3.24 3.63 3.98
0.8 of the way from Γ to T: -1.48 -1.28 -1.24 -1.13 -0.95 -0.64 -0.53 -0.03 0.39 1.43 2.13 2.83 3.05 3.30 3.51 3.87
0.9 of the way from Γ to T: -1.53 -1.28 -1.24 -1.10 -0.94 -0.62 -0.46 -0.08 0.36 1.46 2.13 2.81 3.10 3.29 3.49 3.76
0.1 of the way from U to Γ: -1.35 -1.27 -1.21 -1.15 -0.79 -0.61 -0.35 -0.11 0.30 1.39 2.38 3.00 3.07 3.41 3.69 3.87
0.2 of the way from U to Γ: -1.37 -1.30 -1.24 -1.12 -0.81 -0.61 -0.42 -0.04 0.34 1.38 2.40 2.95 3.06 3.37 3.70 3.96
0.3 of the way from U to Γ: -1.40 -1.33 -1.28 -1.09 -0.83 -0.62 -0.47 0.00 0.41 1.35 2.42 2.87 3.07 3.32 3.70 4.05
0.4 of the way from U to Γ: -1.44 -1.37 -1.33 -1.07 -0.85 -0.63 -0.50 0.01 0.49 1.33 2.43 2.81 3.08 3.27 3.72 4.11
0.5 of the way from U to Γ: -1.48 -1.42 -1.38 -1.08 -0.87 -0.65 -0.52 0.00 0.59 1.30 2.43 2.77 3.08 3.26 3.74 4.12
0.6 of the way from U to Γ: -1.53 -1.46 -1.42 -1.10 -0.90 -0.66 -0.52 -0.02 0.67 1.28 2.42 2.75 3.08 3.28 3.76 4.09
0.7 of the way from U to Γ: -1.58 -1.46 -1.44 -1.14 -0.93 -0.67 -0.54 -0.03 0.74 1.26 2.41 2.73 3.08 3.33 3.77 4.03
0.8 of the way from U to Γ: -1.62 -1.47 -1.44 -1.19 -0.97 -0.68 -0.55 -0.05 0.79 1.25 2.40 2.73 3.08 3.39 3.78 3.98
0.9 of the way from U to Γ: -1.63 -1.48 -1.42 -1.24 -1.00 -0.68 -0.56 -0.05 0.82 1.25 2.39 2.72 3.08 3.45 3.76 3.96
0.1 of the way from Γ to V: -1.62 -1.46 -1.40 -1.25 -1.01 -0.69 -0.57 -0.06 0.82 1.24 2.42 2.72 3.08 3.44 3.73 3.96
0.2 of the way from Γ to V: -1.59 -1.42 -1.39 -1.20 -1.03 -0.70 -0.58 -0.06 0.78 1.23 2.47 2.72 3.07 3.35 3.71 3.99
0.3 of the way from Γ to V: -1.55 -1.39 -1.33 -1.15 -1.05 -0.71 -0.59 -0.07 0.72 1.23 2.50 2.73 3.03 3.24 3.71 4.03
0.4 of the way from Γ to V: -1.52 -1.35 -1.26 -1.14 -1.06 -0.71 -0.59 -0.09 0.65 1.27 2.48 2.73 2.97 3.18 3.70 4.02
0.5 of the way from Γ to V: -1.49 -1.32 -1.21 -1.17 -1.04 -0.70 -0.59 -0.09 0.58 1.33 2.42 2.63 2.94 3.19 3.69 3.93
0.6 of the way from Γ to V: -1.46 -1.32 -1.22 -1.17 -1.03 -0.69 -0.57 -0.09 0.50 1.42 2.38 2.52 2.89 3.23 3.65 3.83
0.7 of the way from Γ to V: -1.43 -1.35 -1.22 -1.15 -1.04 -0.68 -0.53 -0.08 0.42 1.48 2.39 2.44 2.83 3.29 3.56 3.75
0.8 of the way from Γ to V: -1.44 -1.36 -1.22 -1.13 -1.08 -0.66 -0.48 -0.09 0.36 1.49 2.33 2.53 2.78 3.34 3.48 3.67
0.9 of the way from Γ to V: -1.46 -1.36 -1.21 -1.13 -1.11 -0.63 -0.45 -0.10 0.32 1.48 2.28 2.59 2.85 3.25 3.50 3.61
The density of states per eV and atom, smeared by 0.1 eV, against the energy in eV from the Fermi level. An orbital's share counts only what lies in the atoms' spheres. Energies with no states are left out. Columns: total, O p, Ga s, Ir s, Ir d, Pb p, up, down.
-8.0: 0.31 0.14 0.02 0.04 0.06 0.00 0.15 0.16
-7.8: 0.40 0.18 0.02 0.06 0.08 0.00 0.20 0.20
-7.6: 0.46 0.21 0.02 0.05 0.09 0.01 0.23 0.23
-7.4: 0.45 0.20 0.01 0.04 0.08 0.01 0.22 0.23
-7.2: 0.46 0.21 0.01 0.03 0.08 0.01 0.23 0.23
-7.0: 0.45 0.21 0.00 0.03 0.08 0.01 0.23 0.23
-6.8: 0.51 0.24 0.00 0.04 0.09 0.01 0.25 0.25
-6.6: 0.56 0.26 0.00 0.04 0.10 0.01 0.28 0.28
-6.4: 0.63 0.30 0.00 0.05 0.11 0.01 0.31 0.31
-6.2: 0.60 0.29 0.00 0.05 0.09 0.01 0.30 0.30
-6.0: 0.59 0.29 0.00 0.03 0.09 0.01 0.29 0.30
-5.8: 0.59 0.29 0.00 0.03 0.08 0.01 0.30 0.29
-5.6: 0.53 0.27 0.00 0.02 0.07 0.01 0.27 0.27
-5.4: 0.60 0.31 0.00 0.02 0.07 0.01 0.30 0.30
-5.2: 0.57 0.30 0.00 0.02 0.06 0.01 0.29 0.28
-5.0: 0.55 0.30 0.00 0.02 0.06 0.01 0.28 0.28
-4.8: 0.60 0.33 0.00 0.02 0.07 0.01 0.29 0.30
-4.6: 0.67 0.38 0.00 0.02 0.07 0.01 0.33 0.34
-4.4: 0.69 0.40 0.00 0.01 0.07 0.01 0.34 0.35
-4.2: 0.71 0.43 0.00 0.01 0.06 0.02 0.36 0.36
-4.0: 0.68 0.42 0.00 0.01 0.05 0.01 0.34 0.34
-3.8: 0.73 0.46 0.00 0.01 0.05 0.01 0.36 0.37
-3.6: 0.75 0.48 0.00 0.01 0.05 0.01 0.38 0.38
-3.4: 0.71 0.46 0.00 0.01 0.05 0.01 0.35 0.35
-3.2: 0.68 0.45 0.00 0.00 0.04 0.01 0.34 0.34
-3.0: 0.68 0.44 0.00 0.00 0.05 0.01 0.34 0.34
-2.8: 0.55 0.35 0.00 0.00 0.05 0.01 0.28 0.27
-2.6: 0.44 0.27 0.00 0.00 0.04 0.01 0.23 0.21
-2.4: 0.27 0.14 0.00 0.00 0.04 0.01 0.13 0.13
-2.2: 0.30 0.14 0.00 0.00 0.06 0.01 0.15 0.15
-2.0: 0.32 0.12 0.00 0.00 0.10 0.00 0.15 0.16
-1.8: 0.20 0.07 0.00 0.00 0.06 0.00 0.11 0.09
-1.6: 0.19 0.04 0.00 0.00 0.11 0.00 0.07 0.12
-1.4: 0.61 0.12 0.01 0.01 0.37 0.01 0.28 0.33
-1.2: 0.75 0.17 0.01 0.01 0.44 0.01 0.37 0.38
-1.0: 0.61 0.15 0.00 0.01 0.35 0.01 0.32 0.29
-0.8: 0.50 0.13 0.00 0.00 0.27 0.01 0.25 0.25
-0.6: 0.57 0.16 0.00 0.00 0.31 0.01 0.28 0.28
-0.4: 0.28 0.07 0.00 0.00 0.16 0.01 0.17 0.11
-0.2: 0.14 0.04 0.00 0.00 0.07 0.00 0.05 0.09
0.0: 0.25 0.08 0.00 0.00 0.12 0.01 0.12 0.13
0.2: 0.20 0.07 0.00 0.00 0.09 0.00 0.12 0.09
0.4: 0.25 0.09 0.00 0.00 0.10 0.00 0.13 0.12
0.6: 0.13 0.04 0.00 0.00 0.06 0.00 0.08 0.05
0.8: 0.04 0.01 0.00 0.00 0.02 0.00 0.02 0.01
1.0: 0.01 0.00 0.00 0.00 0.00 0.00 0.00 0.00
1.2: 0.12 0.03 0.00 0.01 0.04 0.00 0.05 0.06
1.4: 0.30 0.07 0.01 0.01 0.11 0.01 0.15 0.15
1.6: 0.08 0.02 0.00 0.00 0.03 0.00 0.05 0.03
1.8: 0.01 0.00 0.00 0.00 0.00 0.00 0.00 0.00
2.0: 0.03 0.00 0.00 0.00 0.01 0.00 0.01 0.01
2.2: 0.14 0.02 0.00 0.00 0.06 0.01 0.06 0.07
2.4: 0.23 0.04 0.01 0.01 0.10 0.02 0.11 0.12
2.6: 0.28 0.05 0.01 0.01 0.13 0.02 0.14 0.14
2.8: 0.34 0.06 0.01 0.01 0.15 0.02 0.17 0.17
3.0: 0.40 0.08 0.01 0.01 0.17 0.03 0.19 0.20
3.2: 0.38 0.08 0.01 0.01 0.15 0.03 0.20 0.19
3.4: 0.27 0.06 0.01 0.01 0.10 0.02 0.14 0.13
3.6: 0.27 0.06 0.01 0.01 0.09 0.03 0.13 0.14
3.8: 0.33 0.08 0.02 0.01 0.10 0.03 0.16 0.16
4.0: 0.27 0.07 0.02 0.01 0.07 0.03 0.14 0.13
4.2: 0.24 0.06 0.04 0.01 0.05 0.03 0.12 0.12
4.4: 0.27 0.07 0.04 0.01 0.05 0.04 0.14 0.13
4.6: 0.24 0.06 0.04 0.00 0.04 0.04 0.12 0.12
4.8: 0.33 0.08 0.06 0.01 0.06 0.06 0.17 0.17
5.0: 0.37 0.09 0.05 0.01 0.06 0.07 0.18 0.18
5.2: 0.41 0.10 0.06 0.01 0.06 0.09 0.20 0.20
5.4: 0.35 0.08 0.07 0.01 0.04 0.07 0.18 0.17
5.6: 0.32 0.07 0.08 0.01 0.03 0.07 0.16 0.16
5.8: 0.34 0.08 0.09 0.01 0.03 0.08 0.17 0.17
6.0: 0.28 0.07 0.09 0.01 0.02 0.07 0.15 0.14
6.2: 0.26 0.06 0.13 0.00 0.01 0.06 0.13 0.13
6.4: 0.27 0.06 0.12 0.00 0.01 0.07 0.13 0.13
6.6: 0.26 0.06 0.10 0.00 0.01 0.07 0.13 0.13
6.8: 0.18 0.04 0.07 0.00 0.00 0.05 0.09 0.09
7.0: 0.24 0.05 0.12 0.01 0.01 0.06 0.12 0.12
7.2: 0.23 0.04 0.14 0.01 0.01 0.05 0.11 0.11
7.4: 0.26 0.05 0.28 0.02 0.01 0.06 0.13 0.13
7.6: 0.25 0.04 0.54 0.02 0.01 0.05 0.12 0.12
7.8: 0.41 0.04 6.53 0.02 0.01 0.05 0.20 0.21
8.0: 0.58 0.04 14.97 0.02 0.00 0.04 0.29 0.29
8.2: 0.52 0.02 16.68 0.02 0.00 0.02 0.26 0.26
8.4: 0.29 0.04 2.32 0.03 0.00 0.03 0.14 0.14
8.6: 0.28 0.04 0.06 0.05 0.00 0.03 0.14 0.14
8.8: 0.34 0.06 0.03 0.07 0.01 0.03 0.17 0.17
9.0: 0.32 0.05 0.01 0.06 0.01 0.03 0.16 0.16
9.2: 0.34 0.05 0.01 0.07 0.01 0.03 0.17 0.17
9.4: 0.30 0.04 0.00 0.08 0.00 0.03 0.15 0.15
9.6: 0.19 0.03 0.00 0.06 0.00 0.01 0.09 0.09
9.8: 0.25 0.04 0.00 0.08 0.00 0.02 0.12 0.13
10.0: 0.30 0.04 0.00 0.10 0.00 0.02 0.15 0.15
10.2: 0.33 0.05 0.00 0.11 0.00 0.02 0.17 0.17
10.4: 0.32 0.05 0.00 0.11 0.00 0.02 0.16 0.16
10.6: 0.32 0.05 0.00 0.10 0.00 0.02 0.16 0.16
10.8: 0.35 0.05 0.00 0.11 0.01 0.02 0.17 0.18
11.0: 0.41 0.06 0.00 0.13 0.01 0.03 0.20 0.21
11.2: 0.42 0.07 0.00 0.14 0.01 0.03 0.21 0.21
11.4: 0.44 0.07 0.00 0.14 0.01 0.03 0.22 0.22
11.6: 0.43 0.06 0.00 0.13 0.01 0.03 0.22 0.21
11.8: 0.39 0.06 0.00 0.09 0.00 0.02 0.20 0.19
12.0: 0.35 0.05 0.00 0.08 0.00 0.02 0.17 0.17
12.2: 0.33 0.04 0.00 0.06 0.00 0.02 0.16 0.16
12.4: 0.27 0.03 0.00 0.04 0.00 0.02 0.13 0.13
12.6: 0.24 0.03 0.00 0.04 0.00 0.02 0.12 0.12
12.8: 0.26 0.03 0.00 0.04 0.00 0.02 0.13 0.13
13.0: 0.30 0.03 0.00 0.04 0.00 0.02 0.15 0.15
13.2: 0.32 0.03 0.00 0.03 0.00 0.02 0.16 0.16
13.4: 0.37 0.04 0.00 0.03 0.00 0.02 0.18 0.18
13.6: 0.35 0.04 0.00 0.03 0.00 0.02 0.18 0.17
13.8: 0.35 0.04 0.00 0.02 0.00 0.01 0.17 0.17
14.0: 0.39 0.04 0.00 0.02 0.01 0.01 0.20 0.20

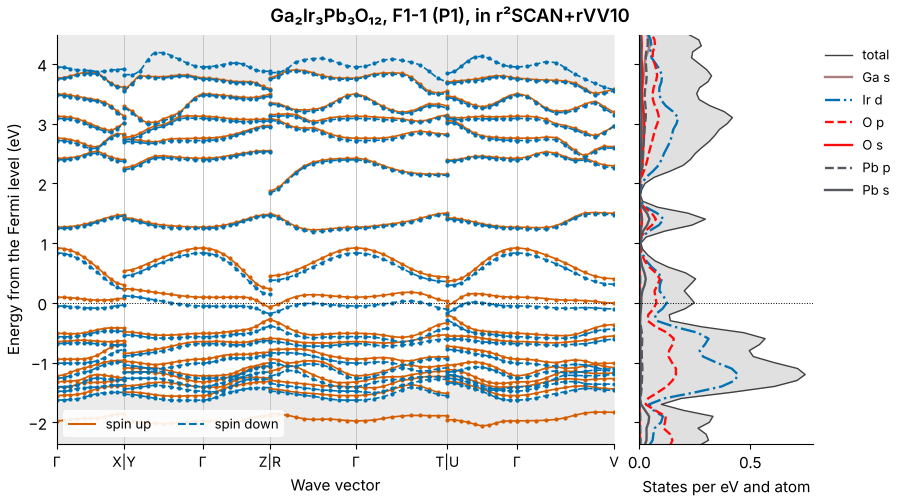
Bands and density of states of F1-1, in its cell of 20 atoms. It is a metal. Dots are calculated levels and lines join them in order of energy; only 16 bands round the Fermi level were kept for each spin, and any others lie in the grey areas.

F1-5, an ordering of polymorph F1, has 60 atoms in the cell that was calculated.
Its relaxation, from the learned potential's structure, with the volume in Å³/atom, the pressure in GPa, the largest force in eV/Å and the energy in meV/atom above the last step's:
12.049 +2.24 0.312 +2.20
12.201 +0.02 0.060 +0.05
12.204 -0.02 0.021 0.00
Relaxed:
P1; a 7.934, b 8.953, c 10.559, α 99.2, β 94.7, γ 96.2
Ga 0.899 0.700 0.593
Ga 0.712 0.522 0.260
Ga 0.570 0.366 0.921
Ga 0.388 0.195 0.598
Ga 0.232 0.037 0.255
Ga 0.045 0.857 0.926
Ir 0.680 0.673 0.839
Ir 0.507 0.505 0.509
Ir 0.349 0.337 0.170
Ir 0.509 0.993 0.003
Ir 0.183 0.169 0.844
Ir 0.742 0.051 0.757
Ir 0.025 0.006 0.502
Ir 0.176 0.664 0.343
Ir 0.847 0.833 0.176
Pb 0.403 0.741 0.089
Pb 0.924 0.182 0.085
Pb 0.336 0.851 0.683
Pb 0.839 0.304 0.675
Pb 0.070 0.408 0.418
Pb 0.599 0.854 0.427
Pb 0.992 0.510 0.015
Pb 0.259 0.523 0.758
Pb 0.657 0.176 0.342
O 0.490 0.581 0.922
O 0.525 0.034 0.637
O 0.901 0.753 0.771
O 0.274 0.982 0.895
O 0.966 0.506 0.610
O 0.719 0.627 0.458
O 0.533 0.631 0.679
O 0.604 0.880 0.850
O 0.640 0.712 0.222
O 0.076 0.351 0.811
O 0.749 0.464 0.841
O 0.842 0.732 0.996
O 0.159 0.242 0.253
O 0.161 0.684 0.945
O 0.570 0.410 0.099
O 0.947 0.655 0.233
O 0.653 0.167 0.917
O 0.391 0.290 0.790
O 0.198 0.285 0.015
O 0.270 0.550 0.186
O 0.303 0.385 0.554
O 0.720 0.002 0.123
O 0.413 0.121 0.160
O 0.512 0.403 0.328
O 0.832 0.930 0.599
O 0.828 0.351 0.272
O 0.252 0.080 0.438
O 0.595 0.316 0.553
O 0.300 0.843 0.274
O 0.052 0.954 0.117
O 0.868 0.952 0.347
O 0.950 0.212 0.491
O 0.964 0.051 0.873
O 0.386 0.679 0.463
O 0.079 0.788 0.502
O 0.187 0.074 0.661
Ga has 5 or 6 O at 1.86–2.17 Å; Ir has 5 or 6 O at 1.91–2.19 Å; Pb has 4 to 7 O at 2.17–2.67 Å (uncounted ones from 2.66); Ir–Pb contacts of 2.61–2.64 Å.
By those neighbours, the Ga polyhedra share corners with one another and form chains; the Ir polyhedra share corners and edges with one another and form a three-dimensional network; the Pb polyhedra share corners and edges with one another and form chains. All the bonds between cations and anions together form a three-dimensional network.

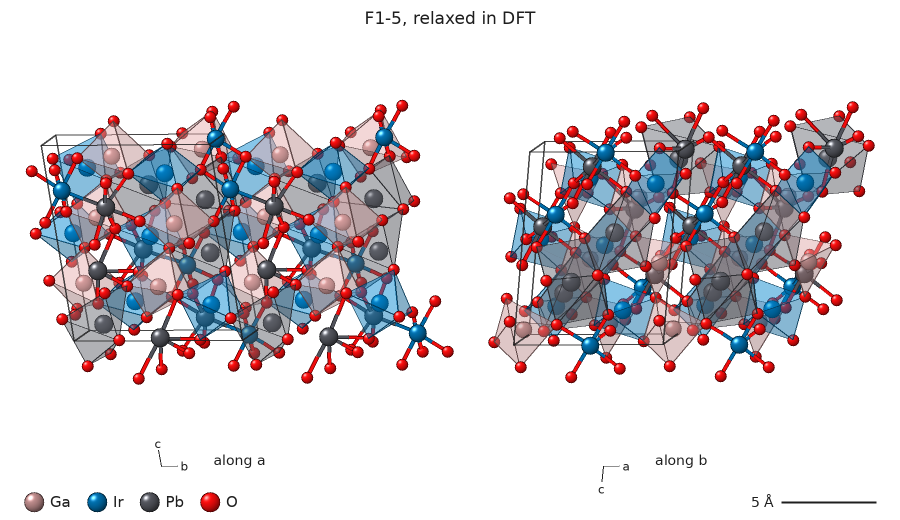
F1-5, relaxed in DFT, seen along a (left) and along b (right), with its conventional cell outlined. Polyhedra are drawn round Ga, Ir and Pb where four to nine neighbours enclose it.

Volume 12.20 Å³/atom. Energy +7.1 meV/atom above DFT's lowest, where the learned potential had +5.9 above its own lowest of these.
On the final k-mesh, 4×4×3, the largest force is 0.029 eV/Å.
It is a metal, with 0.215 states per eV and atom at the Fermi level, whose weight in the atoms' spheres is 54% Ir d, 35% O p and 5% Pb s.
The relaxation and the bands in r²SCAN+rVV10 took 12544 s on 16 CPU cores (AMD EPYC), not counting earlier runs of it.
The density of states per eV and atom, smeared by 0.1 eV, against the energy in eV from the Fermi level. An orbital's share counts only what lies in the atoms' spheres. Energies with no states are left out. Columns: total, O p, Ga s, Ir s, Ir d, Pb p.
-8.0: 0.26 0.11 0.02 0.03 0.04 0.00
-7.8: 0.34 0.15 0.02 0.04 0.06 0.00
-7.6: 0.41 0.18 0.02 0.05 0.08 0.00
-7.4: 0.44 0.20 0.01 0.04 0.08 0.01
-7.2: 0.47 0.22 0.01 0.04 0.09 0.01
-7.0: 0.50 0.23 0.01 0.04 0.09 0.01
-6.8: 0.54 0.25 0.01 0.04 0.10 0.01
-6.6: 0.57 0.27 0.01 0.04 0.10 0.01
-6.4: 0.60 0.28 0.00 0.04 0.10 0.01
-6.2: 0.60 0.29 0.00 0.04 0.09 0.01
-6.0: 0.57 0.28 0.00 0.03 0.08 0.01
-5.8: 0.56 0.28 0.00 0.03 0.08 0.01
-5.6: 0.57 0.29 0.00 0.03 0.07 0.01
-5.4: 0.57 0.30 0.00 0.03 0.07 0.01
-5.2: 0.54 0.28 0.00 0.02 0.06 0.01
-5.0: 0.54 0.29 0.00 0.02 0.06 0.01
-4.8: 0.59 0.32 0.00 0.02 0.06 0.01
-4.6: 0.65 0.37 0.00 0.02 0.06 0.01
-4.4: 0.69 0.40 0.00 0.01 0.06 0.02
-4.2: 0.70 0.42 0.00 0.01 0.06 0.02
-4.0: 0.72 0.44 0.00 0.01 0.06 0.02
-3.8: 0.71 0.45 0.00 0.01 0.05 0.01
-3.6: 0.74 0.48 0.00 0.01 0.05 0.01
-3.4: 0.72 0.47 0.00 0.01 0.05 0.01
-3.2: 0.71 0.46 0.00 0.01 0.05 0.01
-3.0: 0.67 0.43 0.00 0.00 0.05 0.01
-2.8: 0.62 0.39 0.00 0.00 0.06 0.01
-2.6: 0.49 0.30 0.00 0.00 0.05 0.01
-2.4: 0.27 0.15 0.00 0.00 0.04 0.01
-2.2: 0.31 0.14 0.00 0.01 0.07 0.01
-2.0: 0.27 0.11 0.00 0.01 0.07 0.01
-1.8: 0.27 0.09 0.00 0.01 0.09 0.01
-1.6: 0.32 0.07 0.00 0.01 0.18 0.01
-1.4: 0.56 0.11 0.00 0.01 0.34 0.01
-1.2: 0.64 0.14 0.00 0.01 0.38 0.01
-1.0: 0.59 0.14 0.00 0.01 0.34 0.01
-0.8: 0.59 0.15 0.00 0.01 0.33 0.01
-0.6: 0.53 0.14 0.00 0.00 0.29 0.01
-0.4: 0.32 0.09 0.00 0.00 0.18 0.01
-0.2: 0.16 0.05 0.00 0.00 0.08 0.00
0.0: 0.23 0.07 0.00 0.00 0.11 0.00
0.2: 0.21 0.07 0.00 0.00 0.09 0.00
0.4: 0.22 0.08 0.00 0.00 0.09 0.00
0.6: 0.13 0.05 0.00 0.00 0.06 0.00
0.8: 0.06 0.02 0.00 0.00 0.03 0.00
1.0: 0.04 0.01 0.00 0.00 0.01 0.00
1.2: 0.13 0.03 0.00 0.01 0.05 0.00
1.4: 0.10 0.02 0.00 0.00 0.04 0.00
1.6: 0.10 0.02 0.00 0.00 0.04 0.00
1.8: 0.12 0.03 0.00 0.00 0.05 0.00
2.0: 0.04 0.01 0.00 0.00 0.02 0.00
2.2: 0.15 0.02 0.01 0.00 0.06 0.01
2.4: 0.23 0.04 0.01 0.01 0.10 0.01
2.6: 0.27 0.05 0.01 0.01 0.12 0.02
2.8: 0.35 0.07 0.01 0.01 0.15 0.02
3.0: 0.37 0.08 0.01 0.01 0.16 0.02
3.2: 0.34 0.07 0.01 0.01 0.14 0.02
3.4: 0.30 0.07 0.01 0.01 0.11 0.02
3.6: 0.30 0.07 0.01 0.01 0.10 0.03
3.8: 0.30 0.07 0.02 0.01 0.09 0.03
4.0: 0.28 0.07 0.03 0.01 0.08 0.03
4.2: 0.26 0.07 0.04 0.01 0.06 0.03
4.4: 0.28 0.07 0.05 0.01 0.05 0.04
4.6: 0.24 0.06 0.04 0.01 0.04 0.04
4.8: 0.27 0.07 0.04 0.01 0.05 0.04
5.0: 0.32 0.08 0.05 0.01 0.06 0.06
5.2: 0.35 0.08 0.05 0.01 0.05 0.07
5.4: 0.33 0.08 0.06 0.01 0.04 0.07
5.6: 0.29 0.07 0.07 0.01 0.03 0.06
5.8: 0.33 0.07 0.07 0.02 0.02 0.07
6.0: 0.35 0.08 0.08 0.01 0.02 0.09
6.2: 0.32 0.07 0.09 0.01 0.02 0.08
6.4: 0.35 0.08 0.10 0.01 0.01 0.09
6.6: 0.28 0.06 0.09 0.01 0.01 0.07
6.8: 0.15 0.03 0.04 0.01 0.00 0.04
7.0: 0.17 0.03 0.04 0.01 0.01 0.04
7.2: 0.21 0.04 0.05 0.01 0.01 0.05
7.4: 0.21 0.04 0.06 0.02 0.01 0.05
7.6: 0.25 0.05 0.07 0.02 0.01 0.06
7.8: 0.25 0.04 0.08 0.02 0.01 0.05
8.0: 0.27 0.05 0.08 0.02 0.01 0.05
8.2: 0.19 0.03 0.05 0.03 0.00 0.03
8.4: 0.18 0.03 0.04 0.04 0.00 0.02
8.6: 0.28 0.04 0.05 0.05 0.00 0.03
8.8: 0.33 0.05 0.07 0.06 0.01 0.03

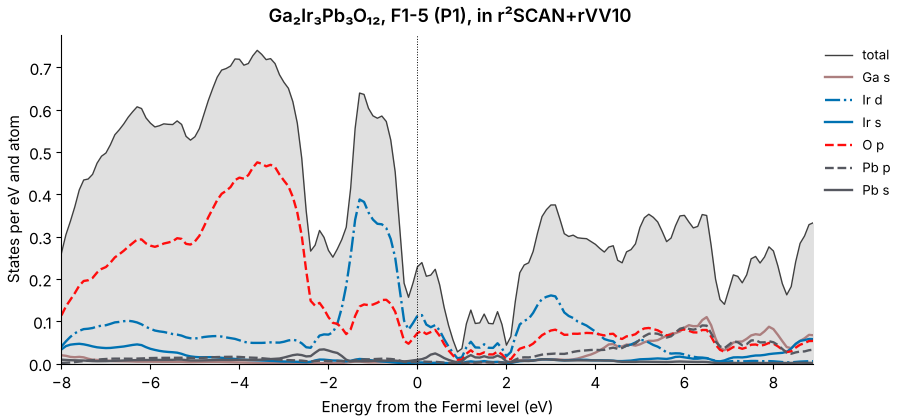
Density of states of F1-5, smeared by 0.1 eV. It is a metal. No bands along a path were calculated for this cell of 60 atoms.

F1-SQS, a special quasirandom structure of polymorph F1, has 60 atoms in the cell that was calculated.
Relaxed:
P1; a 7.854, b 9.048, c 10.547, α 99.8, β 94.6, γ 96.5
Ga 0.895 0.695 0.582
Ga 0.746 0.531 0.249
Ga 0.559 0.360 0.932
Ga 0.393 0.195 0.588
Ga 0.205 0.025 0.255
Ga 0.090 0.870 0.931
Ir 0.412 0.695 0.090
Ir 0.903 0.233 0.086
Ir 0.015 0.491 0.023
Ir 0.187 0.182 0.835
Ir 0.242 0.556 0.774
Ir 0.678 0.152 0.338
Ir 0.009 0.003 0.497
Ir 0.168 0.667 0.329
Ir 0.834 0.841 0.175
Pb 0.325 0.804 0.670
Pb 0.692 0.676 0.857
Pb 0.852 0.347 0.681
Pb 0.517 0.504 0.507
Pb 0.073 0.395 0.414
Pb 0.554 0.900 0.409
Pb 0.346 0.337 0.172
Pb 0.497 0.009 0.013
Pb 0.764 0.028 0.756
O 0.450 0.549 0.913
O 0.453 0.993 0.599
O 0.913 0.810 0.800
O 0.244 0.972 0.836
O 0.027 0.549 0.647
O 0.763 0.565 0.429
O 0.702 0.583 0.662
O 0.571 0.862 0.805
O 0.625 0.720 0.238
O 0.116 0.390 0.858
O 0.790 0.470 0.903
O 0.639 0.796 0.035
O 0.103 0.219 0.210
O 0.191 0.687 0.949
O 0.577 0.441 0.117
O 0.939 0.632 0.188
O 0.694 0.203 0.966
O 0.428 0.246 0.769
O 0.354 0.236 0.984
O 0.230 0.552 0.154
O 0.303 0.415 0.611
O 0.764 0.044 0.181
O 0.436 0.125 0.229
O 0.350 0.383 0.364
O 0.799 0.878 0.550
O 0.809 0.327 0.250
O 0.221 0.117 0.446
O 0.590 0.269 0.508
O 0.315 0.829 0.245
O 0.051 0.925 0.099
O 0.007 0.916 0.318
O 0.898 0.181 0.454
O 0.000 0.119 0.935
O 0.393 0.697 0.449
O 0.094 0.794 0.508
O 0.040 0.119 0.674
Ga has 4 to 6 O at 1.82–2.18 Å; Ir has 4 to 6 O at 1.91–2.40 Å (uncounted ones from 2.34); Pb has 5 to 7 O at 2.00–2.68 Å (uncounted ones from 2.63); Ir–Ir contacts of 2.62 Å; Ir–Pb contacts of 2.63–2.70 Å.
By those neighbours, the Ga polyhedra share corners with one another and form isolated groups; the Ir polyhedra share corners and edges with one another and form a three-dimensional network; the Pb polyhedra share corners and edges with one another and form a three-dimensional network. All the bonds between cations and anions together form a three-dimensional network.
Volume 12.17 Å³/atom. Energy +163.8 meV/atom above DFT's lowest, where the learned potential had +149.5 above its own lowest of these.
On the final k-mesh, 5×4×3, the largest force is 0.032 eV/Å.
It is a metal, with 0.157 states per eV and atom at the Fermi level (0.071 up and 0.086 down), whose weight in the atoms' spheres is 57% Ir d, 31% O p and 5% Pb s.
The net moment's size is 0.74 μB for the 60 atoms, with O -0.07 to 0.10 and Ir -0.14 to 0.65 in the atoms' spheres.
The relaxation and the bands in r²SCAN+rVV10 took 17848 s on 16 CPU cores (AMD EPYC), not counting earlier runs of it.

F2-1, one ordering of polymorph F2, has 40 atoms in the cell that was calculated.
Its relaxation, from the learned potential's structure, with the volume in Å³/atom, the pressure in GPa, the largest force in eV/Å and the energy in meV/atom above the last step's:
12.256 +1.84 0.276 +2.17
12.390 +0.01 0.069 +0.10
12.399 -0.02 0.022 0.00
Relaxed:
P1; a 7.202, b 7.843, c 9.501, α 93.5, β 102.1, γ 107.6
Ga 0.840 0.361 0.639
Ga 0.175 0.627 0.368
Ga 0.090 0.132 0.905
Ga 0.330 0.857 0.135
Ir 0.756 0.245 0.247
Ir 0.001 0.488 0.993
Ir 0.255 0.241 0.247
Ir 0.265 0.756 0.752
Ir 0.506 0.001 0.499
Ir 0.766 0.753 0.755
Pb 0.861 0.860 0.125
Pb 0.496 0.494 0.005
Pb 0.554 0.070 0.876
Pb 0.345 0.370 0.622
Pb 0.670 0.622 0.386
Pb 0.010 0.004 0.514
O 0.913 0.486 0.362
O 0.088 0.675 0.169
O 0.097 0.513 0.639
O 0.817 0.616 0.914
O 0.941 0.291 0.823
O 0.696 0.533 0.610
O 0.534 0.346 0.233
O 0.761 0.316 0.046
O 0.325 0.465 0.387
O 0.178 0.347 0.070
O 0.247 0.680 0.954
O 0.480 0.642 0.766
O 0.336 0.244 0.857
O 0.581 0.193 0.664
O 0.587 0.003 0.125
O 0.313 0.105 0.406
O 0.425 0.809 0.330
O 0.186 0.024 0.092
O 0.054 0.882 0.754
O 0.266 0.815 0.545
O 0.830 0.965 0.906
O 0.700 0.890 0.596
O 0.750 0.182 0.456
O 0.976 0.141 0.268
Ga has 5 O at 1.87–2.09 Å; Ir has 5 or 6 O at 1.91–2.08 Å; Pb has 5 or 6 O at 2.19–2.68 Å (uncounted ones from 2.67); Ir–Pb contacts of 2.71 Å.
By those neighbours, the Ga polyhedra share corners and edges with one another and form isolated groups; the Ir polyhedra share corners with one another and form sheets; the Pb polyhedra share corners and edges with one another and form sheets. All the bonds between cations and anions together form a three-dimensional network.

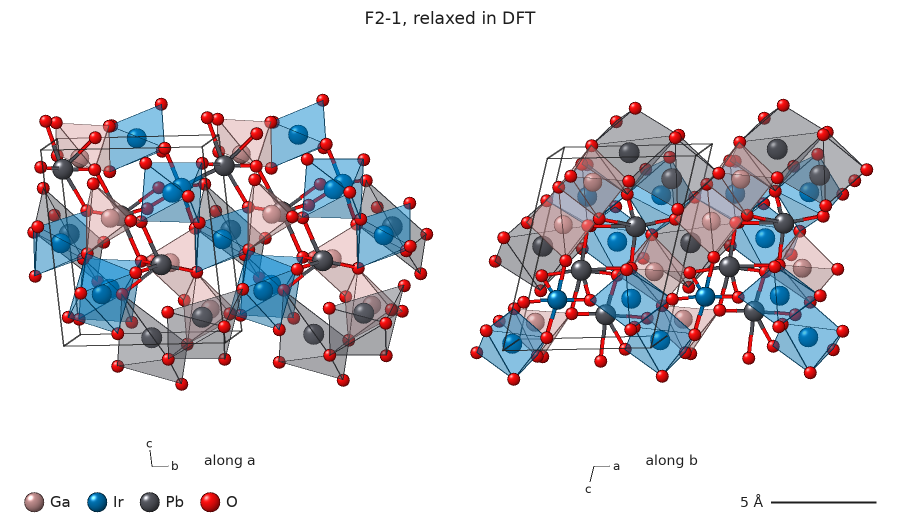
F2-1, relaxed in DFT, seen along a (left) and along b (right), with its conventional cell outlined. Polyhedra are drawn round Ga, Ir and Pb where four to nine neighbours enclose it.

Volume 12.40 Å³/atom. Energy +12.4 meV/atom above DFT's lowest, where the learned potential had +12.8 above its own lowest of these.
On the final k-mesh, 5×5×4, the largest force is 0.024 eV/Å.
It is a metal, with 0.272 states per eV and atom at the Fermi level (0.137 up and 0.135 down), whose weight in the atoms' spheres is 53% Ir d, 35% O p, 5% Pb s and 3% Pb p.
The net moment's size is 0.35 μB for the 40 atoms, with Ir -0.11 to 0.00 in the atoms' spheres.
The relaxation and the bands in r²SCAN+rVV10 took 12282 s on 16 CPU cores (AMD EPYC), not counting earlier runs of it.
The density of states per eV and atom, smeared by 0.1 eV, against the energy in eV from the Fermi level. An orbital's share counts only what lies in the atoms' spheres. Energies with no states are left out. Columns: total, O p, Ga s, Ir s, Ir d, Pb p, up, down.
-8.0: 0.32 0.14 0.03 0.04 0.05 0.00 0.16 0.16
-7.8: 0.38 0.17 0.02 0.05 0.08 0.00 0.19 0.19
-7.6: 0.42 0.19 0.02 0.05 0.09 0.00 0.21 0.21
-7.4: 0.44 0.20 0.01 0.04 0.08 0.01 0.22 0.22
-7.2: 0.43 0.19 0.01 0.03 0.08 0.01 0.21 0.21
-7.0: 0.44 0.20 0.01 0.03 0.08 0.01 0.22 0.22
-6.8: 0.49 0.23 0.01 0.03 0.09 0.01 0.25 0.25
-6.6: 0.54 0.25 0.00 0.04 0.10 0.01 0.27 0.27
-6.4: 0.58 0.28 0.00 0.04 0.10 0.01 0.29 0.29
-6.2: 0.59 0.29 0.00 0.04 0.10 0.01 0.30 0.30
-6.0: 0.63 0.31 0.00 0.04 0.10 0.01 0.32 0.32
-5.8: 0.60 0.30 0.00 0.03 0.08 0.01 0.30 0.30
-5.6: 0.58 0.29 0.00 0.03 0.08 0.01 0.29 0.29
-5.4: 0.56 0.29 0.00 0.02 0.07 0.01 0.28 0.28
-5.2: 0.59 0.30 0.00 0.02 0.07 0.01 0.29 0.30
-5.0: 0.58 0.30 0.00 0.02 0.07 0.01 0.29 0.29
-4.8: 0.56 0.30 0.00 0.01 0.07 0.01 0.28 0.28
-4.6: 0.57 0.32 0.00 0.01 0.06 0.01 0.29 0.29
-4.4: 0.62 0.36 0.00 0.01 0.06 0.01 0.31 0.31
-4.2: 0.67 0.39 0.00 0.01 0.06 0.01 0.33 0.33
-4.0: 0.69 0.42 0.00 0.01 0.05 0.01 0.34 0.35
-3.8: 0.72 0.45 0.00 0.01 0.05 0.01 0.36 0.36
-3.6: 0.75 0.47 0.00 0.01 0.05 0.01 0.37 0.37
-3.4: 0.74 0.48 0.00 0.01 0.05 0.01 0.37 0.37
-3.2: 0.74 0.48 0.00 0.01 0.05 0.01 0.37 0.37
-3.0: 0.67 0.43 0.00 0.01 0.05 0.01 0.34 0.33
-2.8: 0.61 0.39 0.00 0.01 0.05 0.01 0.31 0.30
-2.6: 0.46 0.29 0.00 0.00 0.05 0.01 0.23 0.23
-2.4: 0.38 0.21 0.00 0.00 0.06 0.01 0.19 0.19
-2.2: 0.35 0.18 0.00 0.00 0.06 0.01 0.17 0.17
-2.0: 0.23 0.11 0.00 0.00 0.05 0.00 0.12 0.11
-1.8: 0.18 0.08 0.00 0.00 0.04 0.00 0.09 0.09
-1.6: 0.11 0.04 0.00 0.00 0.05 0.00 0.05 0.06
-1.4: 0.40 0.09 0.00 0.00 0.24 0.01 0.19 0.21
-1.2: 0.62 0.14 0.01 0.01 0.37 0.01 0.31 0.32
-1.0: 0.69 0.16 0.01 0.01 0.40 0.01 0.34 0.34
-0.8: 0.62 0.15 0.00 0.01 0.35 0.02 0.31 0.31
-0.6: 0.53 0.14 0.00 0.01 0.28 0.01 0.27 0.26
-0.4: 0.42 0.12 0.00 0.00 0.22 0.01 0.22 0.21
-0.2: 0.27 0.08 0.00 0.00 0.14 0.01 0.13 0.14
0.0: 0.28 0.09 0.00 0.00 0.13 0.01 0.14 0.14
0.2: 0.25 0.08 0.00 0.00 0.12 0.01 0.13 0.12
0.4: 0.21 0.07 0.00 0.00 0.10 0.01 0.11 0.10
0.6: 0.12 0.04 0.00 0.00 0.06 0.00 0.07 0.05
0.8: 0.03 0.01 0.00 0.00 0.01 0.00 0.02 0.01
1.0: 0.06 0.01 0.00 0.00 0.01 0.01 0.03 0.03
1.2: 0.17 0.04 0.00 0.00 0.03 0.03 0.08 0.08
1.4: 0.12 0.03 0.00 0.00 0.03 0.01 0.06 0.06
1.6: 0.15 0.04 0.00 0.01 0.05 0.01 0.08 0.07
1.8: 0.01 0.00 0.00 0.00 0.00 0.00 0.00 0.00
2.0: 0.06 0.01 0.00 0.00 0.02 0.01 0.03 0.03
2.2: 0.19 0.03 0.01 0.00 0.07 0.02 0.09 0.09
2.4: 0.21 0.03 0.01 0.01 0.08 0.02 0.11 0.11
2.6: 0.32 0.05 0.01 0.01 0.12 0.03 0.16 0.16
2.8: 0.37 0.07 0.01 0.01 0.15 0.03 0.18 0.18
3.0: 0.36 0.07 0.01 0.01 0.16 0.03 0.18 0.18
3.2: 0.34 0.07 0.01 0.01 0.14 0.02 0.17 0.17
3.4: 0.32 0.07 0.01 0.01 0.13 0.02 0.16 0.16
3.6: 0.29 0.07 0.01 0.01 0.11 0.02 0.15 0.14
3.8: 0.30 0.07 0.01 0.01 0.10 0.03 0.15 0.15
4.0: 0.27 0.07 0.01 0.01 0.09 0.03 0.13 0.13
4.2: 0.24 0.06 0.02 0.01 0.06 0.03 0.12 0.12
4.4: 0.24 0.06 0.03 0.01 0.05 0.03 0.12 0.12
4.6: 0.24 0.06 0.02 0.01 0.05 0.04 0.12 0.12
4.8: 0.25 0.06 0.03 0.01 0.05 0.04 0.12 0.13
5.0: 0.35 0.08 0.05 0.01 0.06 0.06 0.18 0.18
5.2: 0.40 0.10 0.07 0.01 0.06 0.07 0.20 0.20
5.4: 0.41 0.10 0.09 0.01 0.06 0.07 0.20 0.20
5.6: 0.35 0.08 0.10 0.01 0.04 0.07 0.17 0.17
5.8: 0.32 0.08 0.12 0.01 0.02 0.07 0.16 0.16
6.0: 0.34 0.08 0.12 0.01 0.02 0.08 0.17 0.17
6.2: 0.27 0.06 0.09 0.00 0.01 0.07 0.14 0.14
6.4: 0.27 0.06 0.07 0.00 0.01 0.08 0.13 0.13
6.6: 0.27 0.05 0.07 0.00 0.01 0.08 0.14 0.14
6.8: 0.26 0.05 0.07 0.01 0.01 0.07 0.13 0.13
7.0: 0.26 0.05 0.08 0.01 0.01 0.07 0.13 0.13
7.2: 0.21 0.04 0.05 0.01 0.01 0.05 0.10 0.10
7.4: 0.20 0.04 0.03 0.01 0.00 0.03 0.10 0.10
7.6: 0.22 0.04 0.04 0.01 0.00 0.03 0.11 0.11
7.8: 0.24 0.04 0.08 0.01 0.00 0.04 0.12 0.12
8.0: 0.24 0.04 0.13 0.01 0.00 0.04 0.12 0.12
8.2: 0.26 0.04 0.20 0.02 0.00 0.05 0.13 0.13
8.4: 0.25 0.04 0.36 0.03 0.00 0.04 0.12 0.12
8.6: 0.30 0.05 0.38 0.05 0.00 0.04 0.15 0.15
8.8: 0.35 0.05 0.50 0.06 0.01 0.04 0.17 0.18
9.0: 0.35 0.05 0.59 0.08 0.01 0.03 0.18 0.17
9.2: 0.30 0.04 0.63 0.07 0.00 0.03 0.15 0.15

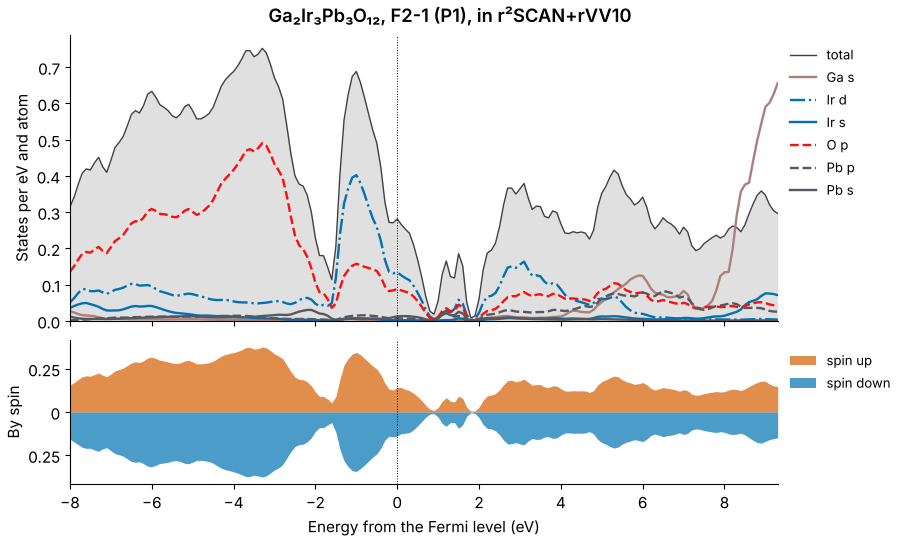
Density of states of F2-1, smeared by 0.1 eV. It is a metal. No bands along a path were calculated for this cell of 40 atoms. The projection on Ga s passes the total in places, and is unreliable there.
